# Growing a film: the amorphous limit and substrates: LaYb2Ge3F19, polymorph F2

The nominal charges in LaYb2Ge3F19 are La +3, Yb +2, Ge +4 and F -1.

Five copies of S1, of 100 atoms each, were melted in the learned potential at 2500 K, which is superheated and no melting point, and held there for 8 ps. Each liquid was relaxed as it stood, and also cooled from 1875 to 500 K at 43 K/ps and then relaxed.

To melt it, the crystal was expanded and heated in steps. The slowest element's mean square displacement in each step, as the median of the five, and then in each held liquid over its second half:
```
1200 K  0.91 Å²
1600 K  1.53 Å²
2000 K  2.73 Å²
2500 K  5.33 Å²
in the liquids: 9.4 9.5 12.0 8.9 10.2 Å²
```

Energies in meV/atom at 0 K. Strongest Bragg peak (S1 has 0.40; above 0.5 not counted as a glass, a test that a recrystallised sample would pass here). Share of the nominal anions bonded to another one.
```
melt  quench   E - E(S1)  V/V(S1)  Bragg peak  paired anions
   1  at once     +101.7     1.17        0.15           0.00
   2  at once      +91.2     1.15        0.11           0.00
   3  at once      +85.4     1.05        0.13           0.00
   4  at once      +88.8     1.15        0.17           0.00
   5  at once     +101.0     1.17        0.11           0.00
   1  cooled       +68.0     1.27        0.14           0.00
   2  cooled       +70.5     1.15        0.15           0.00
   3  cooled       +63.9     1.10        0.17           0.00
   4  cooled       +69.5     1.26        0.17           0.00
   5  cooled       +81.7     1.24        0.14           0.00
at once: 5 glasses, lowest +85.4, mean +93.6, standard deviation 7.4
cooled: 5 glasses, lowest +63.9, mean +70.7, standard deviation 6.6
```

The samples are small and were cooled in picoseconds, so a real amorphous film would lie lower, and the limit is an upper bound. The standard deviation is between melts, and leaves out the error of the potential. Only lattices were compared, with nothing calculated of the interface or of reactions at it. Matches in large cells often arise by chance.

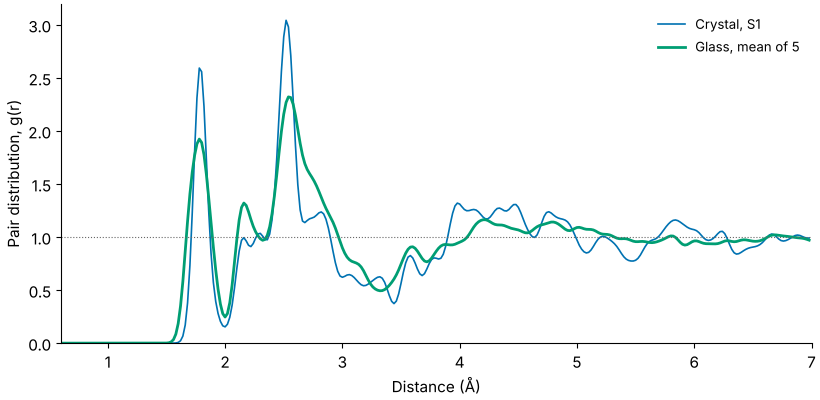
The pair distribution of all atoms in S1 and in the cooled glasses, broadened by 0.05 Å.

Each close polymorph's matches follow. Planes are indexed in the conventional cell on the first line, and a positive strain stretches the film.

```
F2: P1, a b c 7.853 7.901 11.624, angles 88.4 72.3 79.6, from DFT, at this ordering's positions with shared sites taken as one
substrate  face        film plane  cells, film:substrate  area (Å²)  film's strains (%)
MgO        (1 1 1)     (0 0 1)                       1:8       60.7  +1.76 -2.22
SrTiO3     (1 1 0)     (0 1 0)                       1:4       85.9  +1.16 -2.33
NaCl       (0 0 1)     (1 0 0)                       1:6       92.4  +2.04 -1.32
MgAl2O4    (1 1 0)     (1 0 0)                       1:2       92.0  +2.52 -2.28
LiF        (0 0 1)     (0 1 1)                      1:14      110.7  +1.93 +0.85
substrates that match: 5 of 29
```

```
F1: P1, a b c 5.117 8.783 15.723, angles 94.8 90.3 106.7, from DFT, at this ordering's positions with shared sites taken as one
substrate  face        film plane  cells, film:substrate  area (Å²)  film's strains (%)
Cu         (1 1 1)     (0 1 -1)                     1:16       87.8  +1.69 -1.60
LiF        (0 0 1)     (0 0 1)                      2:11       87.0  +2.32 -1.23
Au         (1 1 1)     (0 0 1)                      2:12       87.5  +2.55 -0.90
MgO        (1 1 0)     (0 1 -2)                      1:9      111.5  +0.20 -1.00
substrates that match: 4 of 29
```

```
S31: P1, a b c 5.276 7.973 8.528, angles 85.6 72.4 89.2, from DFT
substrate  face        film plane  cells, film:substrate  area (Å²)  film's strains (%)
CaF2       (0 0 1)     (0 1 0)                       1:3       43.9  +2.62 -0.13
SiC        (0 0 0 1)   (0 1 1)                       1:7       57.3  +1.10 -1.87
AlN        (0 0 0 1)   (0 1 1)                       1:7       58.3  +2.01 -0.99
LaAlO3     (0 1 -1 2)  (0 1 0)                       2:3       85.8  +1.29 -1.27
MgO        (1 1 1)     (0 0 1)                      2:11       83.5  +2.07 -2.78
Au         (1 1 1)     (0 1 1)                      2:16      116.6  +3.00 -1.93
substrates that match: 6 of 29
```

```
S16: Pc, a b c 7.893 5.350 16.379, angles 90.0 95.5 90.0, from DFT
substrate  face        film plane  cells, film:substrate  area (Å²)  film's strains (%)
GaP        (1 1 0)     (0 0 1)                       1:2       41.8  +1.67 -2.54
Si         (1 1 0)     (0 0 1)                       1:2       41.8  +1.58 -2.63
CaF2       (0 0 1)     (1 0 0)                       1:6       87.9  +1.18 -0.86
LaAlO3     (0 1 -1 2)  (0 0 1)                       2:3       85.8  +1.53 +0.03
AlN        (0 0 0 1)   (0 0 1)                      2:10       83.3  +0.41 -1.76
SiC        (0 0 0 1)   (0 0 1)                      2:10       81.8  -0.48 -2.63
substrates that match: 6 of 29
```

```
F3: P1, a b c 7.889 7.914 11.675, angles 70.3 86.2 80.0, from DFT, at this ordering's positions with shared sites taken as one
substrate  face        film plane  cells, film:substrate  area (Å²)  film's strains (%)
MgO        (1 1 1)     (0 0 1)                       1:8       60.7  +0.92 -2.17
SrTiO3     (1 1 0)     (1 0 0)                       1:4       85.9  +0.31 -1.52
KTaO3      (1 1 0)     (1 0 0)                       1:4       89.7  +2.49 +0.62
GaP        (1 1 0)     (1 0 0)                       1:4       83.7  -1.00 -2.81
Si         (1 1 0)     (1 0 0)                       1:4       83.5  -1.09 -2.89
GaAs       (1 1 0)     (1 0 0)                       1:4       90.3  +2.83 +0.95
substrates that match: 9 of 29, the first 6 shown
```

```
S25: P1, a b c 5.311 7.819 9.096, angles 107.3 106.2 95.5, from DFT
substrate  face        film plane  cells, film:substrate  area (Å²)  film's strains (%)
MgO        (1 1 1)     (0 0 1)                      2:11       83.5  +2.67 -1.66
substrates that match: 1 of 29
```

```
S28: P1, a b c 7.831 7.919 11.603, angles 72.6 89.7 79.4, from DFT
substrate  face        film plane  cells, film:substrate  area (Å²)  film's strains (%)
MgO        (1 1 1)     (0 0 1)                       1:8       60.7  +1.98 -2.33
GaP        (0 0 1)     (0 1 0)                       1:6       88.8  -0.50 -1.83
Si         (0 0 1)     (0 1 0)                       1:6       88.6  -0.58 -1.92
CaF2       (0 0 1)     (0 1 0)                       1:6       87.9  -0.98 -2.31
KTaO3      (1 1 0)     (0 1 0)                       1:4       89.7  +1.71 -2.95
SrTiO3     (0 0 1)     (0 1 0)                       1:6       91.1  +0.82 -0.53
substrates that match: 13 of 29, the first 6 shown
```

```
S30: P1, a b c 5.146 7.964 16.803, angles 94.7 90.1 90.1, from DFT
substrate  face        film plane  cells, film:substrate  area (Å²)  film's strains (%)
Al2O3      (0 1 -1 2)  (0 1 1)                       1:4       97.2  -0.57 -0.90
MgO        (1 1 1)     (0 1 -1)                     1:12       91.1  -0.36 -1.33
LiNbO3     (0 0 0 1)   (0 1 -1)                      1:4       90.6  -0.60 -1.57
Cu         (1 1 1)     (0 1 -2)                     1:20      109.8  -1.72 -2.18
substrates that match: 4 of 29
```

```
S42: P1, a b c 5.251 8.294 16.618, angles 92.5 90.5 91.0, from DFT
substrate  face        film plane  cells, film:substrate  area (Å²)  film's strains (%)
LaAlO3     (0 0 0 1)   (0 1 1)                       1:4       99.2  +1.91 -1.90
SiC        (0 0 0 1)   (0 1 -1)                     1:12       98.2  +2.11 +0.41
AlN        (0 0 0 1)   (0 1 1)                      1:12      100.0  +2.31 -1.52
Al2O3      (0 1 -1 2)  (0 1 1)                       1:4       97.2  +0.54 -2.54
substrates that match: 4 of 29
```

```
S69: P1, a b c 5.173 8.356 8.587, angles 89.9 73.5 88.1, from DFT
substrate  face        film plane  cells, film:substrate  area (Å²)  film's strains (%)
LiF        (0 0 1)     (1 0 0)                       1:9       71.2  +0.97 -1.76
CaF2       (0 0 1)     (1 0 0)                       1:5       73.2  +2.42 -0.34
MgO        (0 0 1)     (1 0 0)                       1:8       70.1  +0.21 -2.49
Au         (1 1 1)     (0 1 0)                      2:12       87.5  +1.70 +0.96
Si         (0 0 1)     (1 0 0)                       1:5       73.8  +2.83 +0.06
GaP        (0 0 1)     (1 0 0)                       1:5       74.0  +2.92 +0.15
substrates that match: 6 of 29
```

```
S40: P1, a b c 7.930 8.030 11.924, angles 87.1 73.2 79.7, from DFT
substrate  face        film plane  cells, film:substrate  area (Å²)  film's strains (%)
KTaO3      (1 1 0)     (0 1 0)                       1:4       89.7  +2.02 -2.90
Ge         (1 1 0)     (0 1 0)                       1:4       90.4  +2.44 -2.50
GaAs       (1 1 0)     (0 1 0)                       1:4       90.3  +2.35 -2.58
LiF        (0 0 1)     (1 0 0)                      1:12       94.9  +2.19 -2.90
substrates that match: 4 of 29
```

```
S78: P1, a b c 5.235 8.251 16.454, angles 91.9 90.4 91.0, from DFT
substrate  face        film plane  cells, film:substrate  area (Å²)  film's strains (%)
LaAlO3     (0 1 -1 2)  (0 1 0)                       1:3       85.8  +2.08 -2.46
SiC        (0 0 0 1)   (0 1 1)                      1:12       98.2  +1.71 -1.14
Al2O3      (0 1 -1 2)  (0 1 1)                       1:4       97.2  +1.84 -2.25
AlN        (0 0 0 1)   (0 1 1)                      1:12      100.0  +2.61 -0.25
MgO        (1 1 1)     (0 1 -1)                     1:12       91.1  -1.36 -2.85
substrates that match: 5 of 29
```

Those substrates' conventional cells, in Å, as relaxed in r²SCAN+rVV10:
```
MgO      Fm-3m     4.187 4.187 4.187
SrTiO3   Pm-3m     3.897 3.897 3.897
NaCl     Fm-3m     5.551 5.551 5.551
MgAl2O4  Fd-3m     8.064 8.064 8.064
LiF      Fm-3m     3.977 3.977 3.977
Cu       Fm-3m     3.561 3.561 3.561
Au       Fm-3m     4.103 4.103 4.103
CaF2     Fm-3m     5.413 5.413 5.413
SiC      P6_3mc    3.074 3.074 10.063
AlN      P6_3mc    3.101 3.101 4.969
LaAlO3   R-3c      5.351 5.351 13.075
GaP      F-43m     5.439 5.439 5.439
Si       Fd-3m     5.434 5.434 5.434
KTaO3    Pm-3m     3.982 3.982 3.982
GaAs     F-43m     5.649 5.649 5.649
Al2O3    R-3c      4.750 4.750 12.962
LiNbO3   R3c       5.115 5.115 13.844
Ge       Fd-3m     5.654 5.654 5.654
```
